# The electronic structure of FeCuNiO3, state by state (part 3 of 3)

The nominal charges in FeCuNiO3 are Fe +2, Cu +2, Ni +2 and O -2. A search with a learned interatomic potential found its low states, of which a few were chosen to stand for the rest. The states were relaxed in DFT (VASP 6.6.1, r²SCAN+rVV10, PAW, a cutoff of 600 eV, no spin-orbit coupling and no U), keeping their symmetry. They were picked by the potential's energies, as the lowest states of the close polymorphs and of some unlike ones, with samples of the orderings, so some low states are left out. The relaxations used a coarser k-mesh than the final energies and bands. Spins started parallel, so other magnetic orders weren't tried here. A structure is given by its space group, its conventional cell in Å and degrees, and one atom of each site, with its Wyckoff position and fractional coordinates. Wave vectors and meshes refer to the primitive cell that was calculated, which isn't always the one printed. An atom's neighbours are those within 1.2 times the distance of its nearest, with each distance scaled by the two atoms' covalent radii, and any within the sum of those radii.

F3-1, one ordering of polymorph F3, has 54 atoms in the cell that was calculated.
Its relaxation, from the learned potential's structure, with the volume in Å³/atom, the pressure in GPa, the largest force in eV/Å and the energy in meV/atom above the last step's:
10.506 +0.46 0.574 +2.56
10.490 -0.10 0.092 +0.02
10.487 +0.05 0.044 0.00
10.488 -0.01 0.023 0.00
Relaxed:
P1; a 5.172, b 5.172, c 24.505, α 88.0, β 86.0, γ 60.0
Fe 0.123 0.336 0.640
Fe 0.897 0.332 0.307
Fe 0.790 0.002 0.640
Fe 0.564 0.998 0.307
Fe 0.347 0.334 0.974
Fe 0.645 0.326 0.084
Fe 0.417 0.669 0.751
Fe 0.531 0.666 0.417
Fe 0.014 0.999 0.974
Cu 0.042 0.668 0.860
Cu 0.160 0.667 0.526
Cu 0.267 0.333 0.193
Cu 0.721 0.333 0.860
Cu 0.828 0.333 0.526
Cu 0.947 0.988 0.194
Cu 0.386 0.002 0.860
Cu 0.494 0.002 0.526
Cu 0.602 0.668 0.193
Ni 0.087 0.335 0.745
Ni 0.199 0.332 0.411
Ni 0.679 0.665 0.977
Ni 0.980 0.662 0.078
Ni 0.753 0.002 0.745
Ni 0.866 0.999 0.411
Ni 0.455 0.669 0.644
Ni 0.231 0.665 0.310
Ni 0.313 0.996 0.078
O 0.775 0.669 0.692
O 0.071 0.669 0.786
O 0.134 0.669 0.601
O 0.868 0.665 0.359
O 0.243 0.329 0.268
O 0.854 0.331 0.452
O 0.999 0.325 0.026
O 0.028 0.666 0.935
O 0.298 0.329 0.119
O 0.438 0.333 0.692
O 0.741 0.335 0.786
O 0.805 0.333 0.601
O 0.555 0.330 0.358
O 0.909 0.000 0.268
O 0.519 0.000 0.452
O 0.663 0.011 0.026
O 0.694 0.329 0.935
O 0.969 0.993 0.119
O 0.103 0.004 0.692
O 0.407 0.002 0.786
O 0.469 0.004 0.601
O 0.220 0.000 0.359
O 0.581 0.665 0.267
O 0.185 0.665 0.451
O 0.328 0.661 0.025
O 0.358 0.002 0.935
O 0.633 0.663 0.118
Fe has 6 O at 1.92–2.27 Å; Cu has 2 O at 1.82–1.83 Å; Ni has 6 O at 1.98–2.18 Å.
By those neighbours, the Fe polyhedra share corners and edges with one another and form sheets; no two Cu share an anion; the Ni polyhedra share corners and edges with one another and form sheets. All the bonds between cations and anions together form a three-dimensional network.

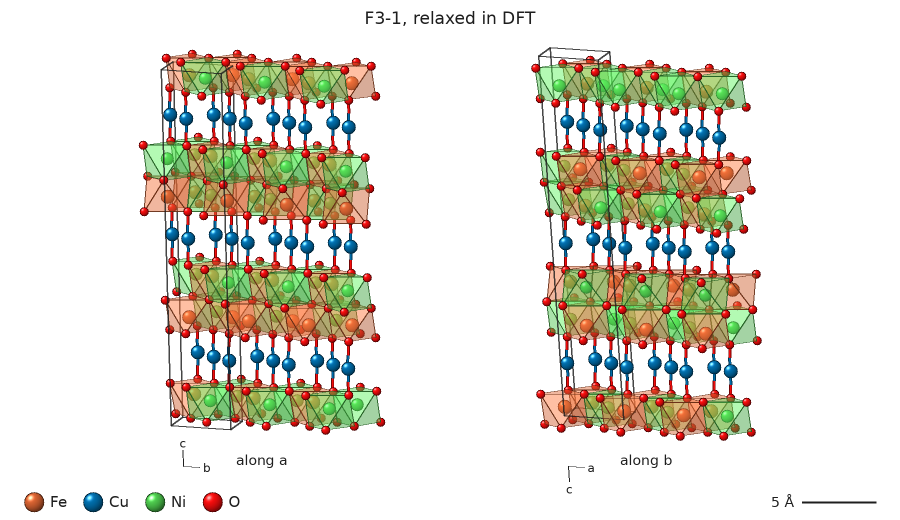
F3-1, relaxed in DFT, seen along a (left) and along b (right), with its conventional cell outlined. Polyhedra are drawn round Fe and Ni.

Volume 10.49 Å³/atom. Energy +4.8 meV/atom above DFT's lowest, where the learned potential had +9.2 above its own lowest of these.
On the final k-mesh, 5×5×1, the largest force is 0.022 eV/Å.
The gap is 0.52 eV, and the smallest direct one 0.62 eV.
The valence top lies at k = (0.000, 0.000, 0.000) in the calculated cell's axes in the up spin, and is 44% O p, 24% Cu d, 20% Ni d and 11% Fe d. Its inverse masses along x, y and z are 0.60, 0.09 and -1.39 per electron mass.
The conduction bottom lies at k = (-0.200, 0.400, 0.000) in the calculated cell's axes in the down spin, and is 82% Fe d, 6% O p, 6% Ni d and 3% Cu d. Its inverse masses along x, y and z are 0.07, 0.05 and 0.00 per electron mass.
The net moment's size is 63.00 μB for the 54 atoms, with O 0.28 to 0.36, Fe 4.04 to 4.08, Ni 1.70 to 1.71 and Cu 0.12 in the atoms' spheres.
The relaxation and the bands in r²SCAN+rVV10 took 8771 s on 60 CPU cores (Intel(R) Xeon(R) Processor).
The density of states per eV and atom, smeared by 0.1 eV, against the energy in eV from the valence top. An orbital's share counts only what lies in the atoms' spheres. Energies with no states are left out. Columns: total, O p, Fe d, Ni d, Cu d, up, down.
-8.0: 0.22 0.08 0.05 0.01 0.01 0.22 0.00
-7.8: 0.31 0.11 0.07 0.01 0.01 0.31 0.00
-7.6: 0.35 0.13 0.09 0.01 0.01 0.32 0.03
-7.4: 0.55 0.20 0.14 0.02 0.01 0.48 0.07
-7.2: 0.64 0.23 0.18 0.02 0.02 0.51 0.13
-7.0: 0.76 0.29 0.19 0.03 0.03 0.55 0.21
-6.8: 0.90 0.35 0.20 0.05 0.04 0.62 0.28
-6.6: 0.70 0.27 0.16 0.05 0.02 0.51 0.19
-6.4: 0.80 0.31 0.15 0.07 0.02 0.47 0.33
-6.2: 0.87 0.35 0.14 0.09 0.03 0.47 0.40
-6.0: 0.79 0.33 0.12 0.08 0.03 0.40 0.40
-5.8: 0.85 0.36 0.12 0.10 0.03 0.50 0.36
-5.6: 0.74 0.31 0.11 0.09 0.03 0.43 0.32
-5.4: 0.71 0.29 0.13 0.07 0.03 0.41 0.30
-5.2: 0.55 0.20 0.14 0.06 0.02 0.38 0.17
-5.0: 0.66 0.25 0.18 0.06 0.03 0.38 0.28
-4.8: 0.88 0.37 0.21 0.06 0.04 0.38 0.50
-4.6: 1.08 0.42 0.30 0.08 0.05 0.52 0.56
-4.4: 1.16 0.49 0.27 0.10 0.05 0.50 0.66
-4.2: 1.03 0.46 0.21 0.09 0.05 0.43 0.60
-4.0: 0.89 0.43 0.14 0.08 0.04 0.33 0.56
-3.8: 0.66 0.32 0.10 0.06 0.04 0.30 0.37
-3.6: 0.59 0.26 0.08 0.06 0.05 0.30 0.29
-3.4: 0.41 0.17 0.04 0.04 0.06 0.19 0.22
-3.2: 0.39 0.12 0.07 0.07 0.06 0.26 0.13
-3.0: 0.53 0.12 0.10 0.15 0.07 0.43 0.11
-2.8: 0.62 0.11 0.08 0.26 0.08 0.53 0.10
-2.6: 0.93 0.11 0.07 0.43 0.21 0.82 0.11
-2.4: 1.29 0.11 0.06 0.49 0.47 1.03 0.26
-2.2: 1.25 0.12 0.05 0.48 0.47 1.03 0.22
-2.0: 1.29 0.12 0.04 0.43 0.57 0.93 0.36
-1.8: 1.45 0.12 0.05 0.39 0.76 0.72 0.73
-1.6: 1.60 0.14 0.05 0.41 0.86 0.76 0.84
-1.4: 1.80 0.17 0.06 0.49 0.93 0.66 1.14
-1.2: 1.78 0.20 0.07 0.49 0.87 0.51 1.27
-1.0: 1.48 0.24 0.08 0.53 0.49 0.49 0.99
-0.8: 0.64 0.15 0.05 0.18 0.20 0.38 0.26
-0.6: 0.49 0.13 0.04 0.07 0.19 0.44 0.05
-0.4: 0.64 0.16 0.05 0.09 0.26 0.48 0.16
-0.2: 0.51 0.11 0.04 0.06 0.24 0.34 0.17
0.0: 0.20 0.04 0.01 0.02 0.10 0.12 0.07
0.2: 0.01 0.00 0.00 0.00 0.00 0.00 0.00
0.4: 0.08 0.00 0.06 0.00 0.00 0.00 0.08
0.6: 0.56 0.03 0.42 0.03 0.01 0.00 0.56
0.8: 0.52 0.02 0.40 0.03 0.01 0.00 0.52
1.0: 0.83 0.04 0.65 0.05 0.01 0.00 0.83
1.2: 0.49 0.03 0.38 0.03 0.01 0.00 0.49
1.4: 0.03 0.00 0.02 0.00 0.00 0.00 0.03
1.6: 0.12 0.01 0.06 0.03 0.00 0.00 0.12
1.8: 0.48 0.03 0.23 0.13 0.01 0.00 0.48
2.0: 0.47 0.05 0.18 0.17 0.01 0.00 0.47
2.2: 0.47 0.06 0.16 0.18 0.01 0.00 0.47
2.4: 0.37 0.06 0.12 0.14 0.01 0.01 0.36
2.6: 0.33 0.05 0.10 0.11 0.01 0.01 0.31
2.8: 0.37 0.07 0.12 0.13 0.01 0.01 0.36
3.0: 0.52 0.11 0.15 0.18 0.02 0.04 0.48
3.2: 0.33 0.07 0.08 0.10 0.02 0.06 0.27
3.4: 0.26 0.05 0.01 0.01 0.05 0.22 0.04
3.6: 0.29 0.05 0.00 0.00 0.05 0.23 0.06
3.8: 0.22 0.04 0.01 0.01 0.03 0.09 0.13
4.0: 0.19 0.04 0.01 0.01 0.03 0.01 0.18
4.2: 0.31 0.06 0.02 0.02 0.05 0.09 0.23
4.4: 0.14 0.02 0.01 0.00 0.02 0.05 0.09
4.6: 0.11 0.02 0.00 0.00 0.01 0.03 0.08
4.8: 0.02 0.00 0.00 0.00 0.00 0.01 0.01
5.0: 0.01 0.00 0.00 0.00 0.00 0.00 0.01
5.2: 0.01 0.00 0.00 0.00 0.00 0.01 0.00
5.4: 0.05 0.01 0.00 0.00 0.00 0.03 0.02
5.6: 0.08 0.01 0.00 0.00 0.01 0.06 0.02
5.8: 0.08 0.01 0.00 0.00 0.01 0.06 0.02
6.0: 0.05 0.01 0.00 0.00 0.00 0.03 0.02
6.2: 0.04 0.01 0.00 0.00 0.00 0.03 0.01
6.4: 0.10 0.02 0.00 0.00 0.01 0.07 0.04
6.6: 0.15 0.03 0.00 0.00 0.01 0.12 0.03
6.8: 0.21 0.03 0.00 0.00 0.02 0.14 0.07
7.0: 0.21 0.03 0.00 0.00 0.02 0.09 0.12
7.2: 0.17 0.02 0.00 0.00 0.01 0.11 0.06
7.4: 0.19 0.03 0.00 0.00 0.01 0.13 0.06
7.6: 0.27 0.03 0.00 0.00 0.02 0.09 0.18
7.8: 0.26 0.03 0.00 0.00 0.02 0.09 0.18
8.0: 0.16 0.03 0.00 0.00 0.00 0.12 0.04
8.2: 0.17 0.03 0.00 0.00 0.00 0.13 0.04
8.4: 0.24 0.04 0.00 0.00 0.00 0.15 0.08
8.6: 0.20 0.03 0.00 0.00 0.00 0.14 0.06
8.8: 0.25 0.04 0.00 0.00 0.00 0.15 0.09
9.0: 0.31 0.05 0.00 0.00 0.01 0.14 0.17
9.2: 0.31 0.05 0.00 0.00 0.01 0.13 0.18
9.4: 0.30 0.04 0.00 0.00 0.01 0.17 0.12
9.6: 0.25 0.03 0.00 0.00 0.01 0.15 0.10
9.8: 0.32 0.04 0.00 0.00 0.01 0.15 0.16
10.0: 0.35 0.05 0.00 0.00 0.01 0.13 0.22
10.2: 0.28 0.04 0.00 0.00 0.01 0.11 0.16
10.4: 0.23 0.04 0.00 0.00 0.01 0.11 0.12
10.6: 0.28 0.06 0.00 0.00 0.01 0.18 0.10
10.8: 0.23 0.04 0.00 0.00 0.01 0.13 0.10
11.0: 0.21 0.04 0.00 0.00 0.01 0.11 0.09
11.2: 0.27 0.05 0.00 0.00 0.01 0.13 0.14
11.4: 0.30 0.06 0.00 0.00 0.01 0.14 0.16
11.6: 0.32 0.06 0.00 0.00 0.01 0.19 0.13
11.8: 0.33 0.06 0.01 0.00 0.01 0.23 0.11
12.0: 0.39 0.07 0.01 0.01 0.01 0.21 0.17

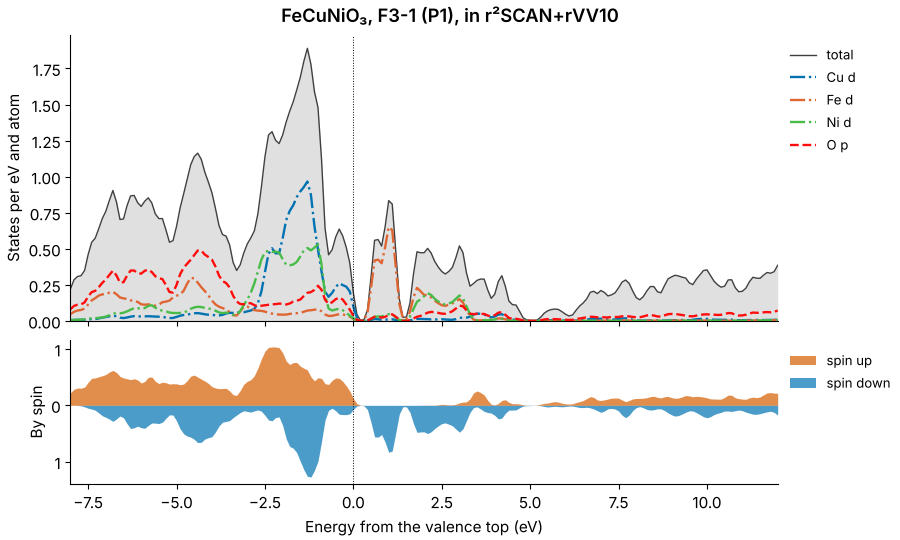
Density of states of F3-1, smeared by 0.1 eV. The gap on the k-mesh is 0.52 eV. The valence top has most weight on O p, and the conduction bottom on Fe d. No bands along a path were calculated for this cell of 54 atoms.

F3-126, an ordering of polymorph F3, has 54 atoms in the cell that was calculated.
Its relaxation, from the learned potential's structure, with the volume in Å³/atom, the pressure in GPa, the largest force in eV/Å and the energy in meV/atom above the last step's:
10.507 -0.16 1.211 +10.20
10.459 +0.27 0.236 +0.45
10.482 +0.29 0.338 +0.39
10.495 +0.07 0.093 +0.02
10.499 -0.17 0.046 +0.04
10.494 -0.01 0.031 0.00
Relaxed:
P1; a 5.170, b 5.170, c 24.533, α 92.0, β 92.0, γ 120.0
Fe 0.876 0.540 0.634
Fe 0.914 0.577 0.748
Fe 0.802 0.471 0.412
Fe 0.024 0.358 0.080
Fe 0.655 0.318 0.970
Fe 0.357 0.025 0.080
Fe 0.580 0.910 0.746
Fe 0.762 0.101 0.302
Fe 0.469 0.804 0.412
Cu 0.959 0.279 0.861
Cu 0.842 0.167 0.526
Cu 0.727 0.405 0.194
Cu 0.283 0.950 0.861
Cu 0.178 0.848 0.526
Cu 0.063 0.060 0.194
Cu 0.614 0.618 0.861
Cu 0.498 0.503 0.526
Cu 0.392 0.725 0.194
Ni 0.098 0.770 0.309
Ni 0.323 0.654 0.976
Ni 0.211 0.208 0.641
Ni 0.246 0.243 0.744
Ni 0.431 0.436 0.309
Ni 0.133 0.136 0.409
Ni 0.544 0.875 0.642
Ni 0.990 0.987 0.976
Ni 0.690 0.690 0.077
O 0.223 0.566 0.695
O 0.925 0.254 0.786
O 0.865 0.192 0.601
O 0.112 0.455 0.361
O 0.751 0.425 0.268
O 0.148 0.815 0.451
O 0.008 0.668 0.028
O 0.978 0.307 0.935
O 0.704 0.368 0.119
O 0.575 0.233 0.695
O 0.262 0.923 0.786
O 0.200 0.865 0.600
O 0.463 0.120 0.361
O 0.086 0.089 0.268
O 0.483 0.485 0.451
O 0.339 0.334 0.029
O 0.309 0.974 0.935
O 0.040 0.040 0.119
O 0.889 0.880 0.694
O 0.594 0.593 0.786
O 0.528 0.528 0.601
O 0.777 0.785 0.361
O 0.417 0.755 0.268
O 0.812 0.150 0.452
O 0.674 0.019 0.028
O 0.643 0.642 0.936
O 0.368 0.704 0.119
Fe has 6 O at 1.92–2.25 Å; Cu has 2 O at 1.82–1.83 Å; Ni has 6 O at 1.98–2.20 Å.
By those neighbours, the Fe polyhedra share corners, edges and faces with one another and form sheets; no two Cu share an anion; the Ni polyhedra share corners, edges and faces with one another and form sheets. All the bonds between cations and anions together form a three-dimensional network.

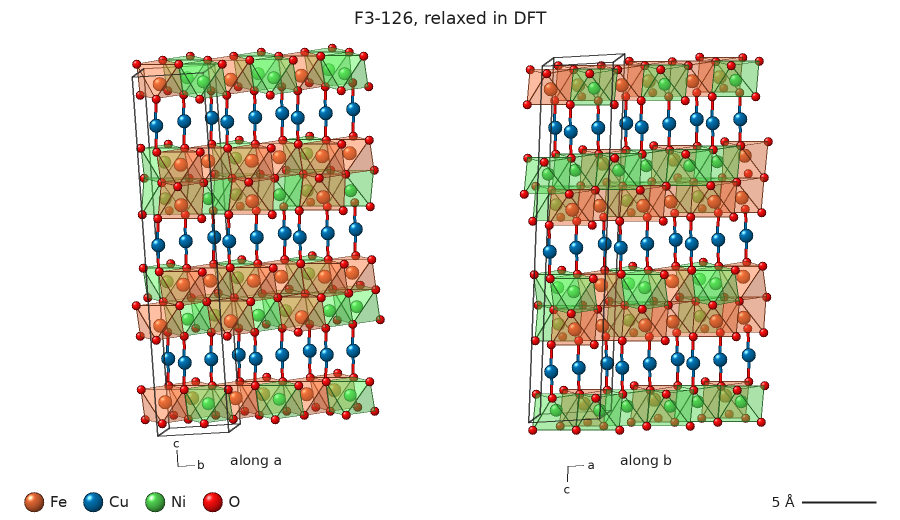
F3-126, relaxed in DFT, seen along a (left) and along b (right), with its conventional cell outlined. Polyhedra are drawn round Fe and Ni.

Volume 10.49 Å³/atom. Energy +5.9 meV/atom above DFT's lowest, where the learned potential had +9.3 above its own lowest of these.
On the final k-mesh, 5×5×1, the largest force is 0.035 eV/Å.
The gap is 0.51 eV, and the smallest direct one 0.59 eV.
The valence top lies at k = (0.000, 0.000, 0.000) in the calculated cell's axes in the up spin, and is 45% O p, 23% Cu d, 20% Ni d and 12% Fe d. Its inverse masses along x, y and z are 0.00, 0.36 and -1.57 per electron mass.
The conduction bottom lies at k = (0.000, 0.000, 0.000) in the calculated cell's axes in the down spin, and is 87% Fe d and 5% O p. Its inverse masses along x, y and z are 0.23, 0.25 and 0.12 per electron mass.
The net moment's size is 63.00 μB for the 54 atoms, with Fe 4.05 to 4.08, Cu 0.12, O 0.29 to 0.36 and Ni 1.69 to 1.71 in the atoms' spheres.
The relaxation and the bands in r²SCAN+rVV10 took 11888 s on 60 CPU cores (Intel(R) Xeon(R) Processor).
The density of states per eV and atom, smeared by 0.1 eV, against the energy in eV from the valence top. An orbital's share counts only what lies in the atoms' spheres. Energies with no states are left out. Columns: total, Fe d, Cu d, O p, Ni d, up, down.
-8.0: 0.21 0.05 0.01 0.08 0.01 0.21 0.00
-7.8: 0.29 0.07 0.01 0.11 0.01 0.29 0.00
-7.6: 0.35 0.09 0.01 0.13 0.01 0.32 0.03
-7.4: 0.55 0.14 0.01 0.20 0.02 0.48 0.07
-7.2: 0.64 0.18 0.02 0.23 0.02 0.52 0.12
-7.0: 0.75 0.19 0.03 0.28 0.03 0.55 0.20
-6.8: 0.87 0.20 0.04 0.33 0.04 0.59 0.28
-6.6: 0.73 0.17 0.03 0.28 0.06 0.54 0.20
-6.4: 0.78 0.15 0.02 0.31 0.07 0.47 0.31
-6.2: 0.89 0.15 0.03 0.36 0.09 0.48 0.41
-6.0: 0.80 0.11 0.03 0.33 0.08 0.39 0.41
-5.8: 0.79 0.10 0.03 0.33 0.09 0.43 0.35
-5.6: 0.73 0.10 0.03 0.31 0.09 0.41 0.32
-5.4: 0.72 0.13 0.03 0.30 0.08 0.42 0.30
-5.2: 0.60 0.15 0.02 0.22 0.07 0.43 0.17
-5.0: 0.67 0.18 0.03 0.25 0.06 0.41 0.26
-4.8: 0.86 0.21 0.04 0.36 0.06 0.39 0.48
-4.6: 1.06 0.30 0.05 0.42 0.08 0.50 0.56
-4.4: 1.21 0.29 0.06 0.50 0.10 0.54 0.67
-4.2: 1.04 0.21 0.05 0.46 0.09 0.44 0.60
-4.0: 0.84 0.13 0.04 0.41 0.07 0.29 0.55
-3.8: 0.66 0.09 0.04 0.32 0.06 0.27 0.39
-3.6: 0.57 0.08 0.05 0.26 0.05 0.30 0.28
-3.4: 0.45 0.05 0.06 0.20 0.05 0.21 0.24
-3.2: 0.41 0.07 0.06 0.12 0.08 0.27 0.14
-3.0: 0.54 0.10 0.07 0.13 0.15 0.43 0.11
-2.8: 0.59 0.07 0.08 0.11 0.22 0.48 0.10
-2.6: 0.89 0.07 0.20 0.11 0.39 0.78 0.11
-2.4: 1.30 0.06 0.46 0.11 0.50 1.04 0.26
-2.2: 1.26 0.05 0.47 0.12 0.48 1.04 0.22
-2.0: 1.29 0.04 0.56 0.12 0.45 0.93 0.36
-1.8: 1.48 0.05 0.77 0.13 0.40 0.77 0.71
-1.6: 1.59 0.05 0.86 0.14 0.40 0.78 0.81
-1.4: 1.78 0.06 0.93 0.17 0.47 0.66 1.12
-1.2: 1.76 0.07 0.87 0.20 0.48 0.50 1.25
-1.0: 1.46 0.08 0.48 0.24 0.53 0.48 0.98
-0.8: 0.74 0.05 0.22 0.16 0.24 0.40 0.34
-0.6: 0.50 0.04 0.19 0.13 0.08 0.44 0.06
-0.4: 0.64 0.05 0.26 0.16 0.09 0.48 0.16
-0.2: 0.52 0.04 0.24 0.12 0.06 0.35 0.16
0.0: 0.20 0.02 0.11 0.04 0.02 0.13 0.08
0.2: 0.01 0.00 0.00 0.00 0.00 0.00 0.00
0.4: 0.09 0.07 0.00 0.00 0.00 0.00 0.09
0.6: 0.55 0.41 0.01 0.03 0.03 0.00 0.55
0.8: 0.46 0.36 0.01 0.02 0.03 0.00 0.46
1.0: 0.80 0.63 0.01 0.04 0.05 0.00 0.80
1.2: 0.53 0.41 0.01 0.03 0.03 0.00 0.53
1.4: 0.06 0.05 0.00 0.00 0.00 0.00 0.06
1.6: 0.10 0.06 0.00 0.00 0.02 0.00 0.10
1.8: 0.45 0.22 0.01 0.03 0.13 0.00 0.45
2.0: 0.48 0.20 0.01 0.04 0.17 0.00 0.48
2.2: 0.47 0.17 0.01 0.06 0.18 0.00 0.47
2.4: 0.38 0.12 0.01 0.06 0.14 0.01 0.37
2.6: 0.33 0.10 0.01 0.05 0.12 0.01 0.32
2.8: 0.36 0.12 0.01 0.06 0.13 0.01 0.35
3.0: 0.53 0.16 0.02 0.11 0.18 0.04 0.49
3.2: 0.35 0.09 0.02 0.08 0.11 0.06 0.29
3.4: 0.26 0.01 0.05 0.05 0.01 0.22 0.04
3.6: 0.29 0.00 0.05 0.05 0.00 0.23 0.06
3.8: 0.22 0.01 0.03 0.04 0.01 0.09 0.13
4.0: 0.19 0.01 0.03 0.04 0.01 0.01 0.18
4.2: 0.31 0.02 0.05 0.06 0.01 0.08 0.22
4.4: 0.15 0.01 0.02 0.02 0.00 0.06 0.09
4.6: 0.11 0.00 0.01 0.02 0.00 0.03 0.08
4.8: 0.03 0.00 0.00 0.00 0.00 0.01 0.02
5.0: 0.01 0.00 0.00 0.00 0.00 0.00 0.01
5.2: 0.01 0.00 0.00 0.00 0.00 0.01 0.00
5.4: 0.06 0.00 0.00 0.01 0.00 0.03 0.02
5.6: 0.08 0.00 0.01 0.01 0.00 0.05 0.02
5.8: 0.08 0.00 0.00 0.01 0.00 0.06 0.02
6.0: 0.05 0.00 0.00 0.01 0.00 0.03 0.02
6.2: 0.05 0.00 0.00 0.01 0.00 0.03 0.02
6.4: 0.11 0.00 0.01 0.02 0.00 0.07 0.04
6.6: 0.14 0.00 0.01 0.02 0.00 0.11 0.03
6.8: 0.21 0.00 0.02 0.03 0.00 0.14 0.07
7.0: 0.21 0.00 0.02 0.03 0.00 0.09 0.12
7.2: 0.18 0.00 0.01 0.03 0.00 0.11 0.07
7.4: 0.19 0.00 0.01 0.03 0.00 0.12 0.07
7.6: 0.26 0.00 0.02 0.03 0.00 0.10 0.16
7.8: 0.26 0.00 0.02 0.03 0.00 0.09 0.17
8.0: 0.16 0.00 0.00 0.03 0.00 0.11 0.05
8.2: 0.19 0.00 0.00 0.03 0.00 0.14 0.05
8.4: 0.23 0.00 0.00 0.04 0.00 0.15 0.08
8.6: 0.20 0.00 0.00 0.03 0.00 0.14 0.06
8.8: 0.25 0.00 0.00 0.04 0.00 0.14 0.11
9.0: 0.30 0.00 0.00 0.05 0.00 0.15 0.15
9.2: 0.31 0.00 0.01 0.04 0.00 0.12 0.19
9.4: 0.29 0.00 0.01 0.04 0.00 0.17 0.12
9.6: 0.26 0.00 0.01 0.03 0.00 0.15 0.11
9.8: 0.33 0.00 0.01 0.04 0.00 0.15 0.18
10.0: 0.33 0.00 0.01 0.04 0.00 0.14 0.20
10.2: 0.27 0.00 0.01 0.04 0.00 0.11 0.17
10.4: 0.25 0.00 0.01 0.04 0.00 0.11 0.14
10.6: 0.28 0.00 0.01 0.05 0.00 0.19 0.10
10.8: 0.21 0.00 0.01 0.04 0.00 0.13 0.08
11.0: 0.22 0.00 0.01 0.04 0.00 0.11 0.11
11.2: 0.27 0.00 0.01 0.05 0.00 0.14 0.13
11.4: 0.30 0.00 0.01 0.06 0.00 0.14 0.16
11.6: 0.31 0.00 0.01 0.06 0.00 0.17 0.13
11.8: 0.33 0.00 0.01 0.06 0.00 0.21 0.11
12.0: 0.38 0.01 0.01 0.07 0.01 0.21 0.17

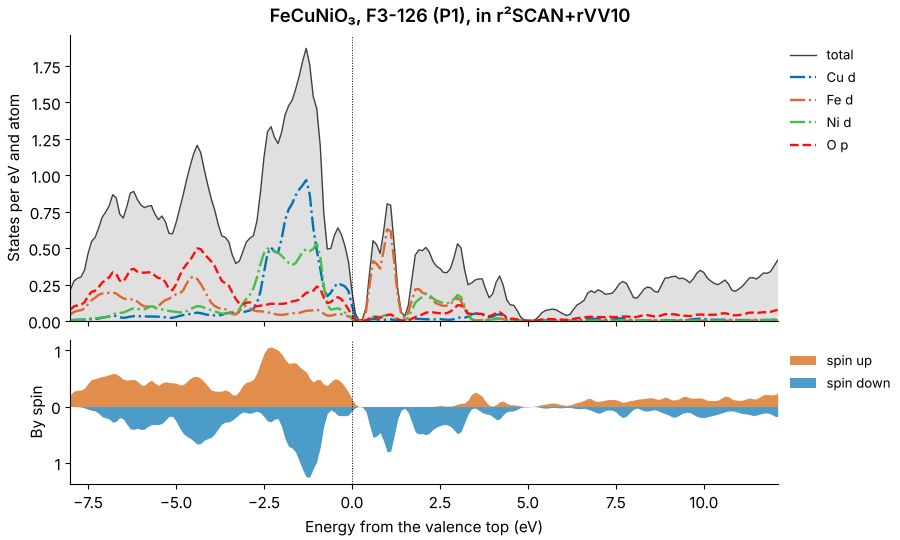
Density of states of F3-126, smeared by 0.1 eV. The gap on the k-mesh is 0.51 eV. The valence top has most weight on O p, and the conduction bottom on Fe d. No bands along a path were calculated for this cell of 54 atoms.

F3-514, an ordering of polymorph F3, has 54 atoms in the cell that was calculated.
Relaxed:
P1; a 5.170, b 5.171, c 24.529, α 92.1, β 92.0, γ 120.0
Fe 0.098 0.767 0.301
Fe 0.322 0.654 0.975
Fe 0.028 0.360 0.085
Fe 0.210 0.209 0.639
Fe 0.249 0.247 0.753
Fe 0.132 0.135 0.412
Fe 0.544 0.876 0.641
Fe 0.466 0.802 0.412
Fe 0.989 0.988 0.975
Cu 0.942 0.283 0.860
Cu 0.835 0.176 0.526
Cu 0.719 0.391 0.193
Cu 0.287 0.946 0.861
Cu 0.167 0.831 0.526
Cu 0.063 0.064 0.193
Cu 0.625 0.621 0.861
Cu 0.512 0.509 0.526
Cu 0.408 0.735 0.193
Ni 0.877 0.543 0.643
Ni 0.913 0.578 0.746
Ni 0.799 0.468 0.409
Ni 0.433 0.436 0.308
Ni 0.657 0.322 0.977
Ni 0.359 0.023 0.078
Ni 0.579 0.911 0.745
Ni 0.767 0.103 0.308
Ni 0.693 0.690 0.078
O 0.234 0.554 0.692
O 0.922 0.258 0.786
O 0.861 0.193 0.601
O 0.123 0.457 0.361
O 0.751 0.420 0.268
O 0.149 0.818 0.452
O 0.013 0.673 0.026
O 0.979 0.308 0.935
O 0.703 0.370 0.119
O 0.548 0.220 0.692
O 0.260 0.922 0.786
O 0.199 0.863 0.601
O 0.437 0.106 0.361
O 0.087 0.091 0.268
O 0.477 0.482 0.451
O 0.328 0.339 0.026
O 0.306 0.971 0.935
O 0.039 0.036 0.119
O 0.900 0.905 0.692
O 0.596 0.595 0.786
O 0.530 0.531 0.600
O 0.787 0.792 0.361
O 0.424 0.757 0.268
O 0.812 0.146 0.452
O 0.678 0.003 0.026
O 0.643 0.645 0.935
O 0.375 0.706 0.119
Fe has 6 O at 1.91–2.27 Å; Cu has 2 O at 1.82–1.83 Å; Ni has 6 O at 1.98–2.21 Å.
By those neighbours, the Fe polyhedra share corners, edges and faces with one another and form sheets; no two Cu share an anion; the Ni polyhedra share corners, edges and faces with one another and form sheets. All the bonds between cations and anions together form a three-dimensional network.
Volume 10.49 Å³/atom. Energy +7.1 meV/atom above DFT's lowest, where the learned potential had +9.8 above its own lowest of these.
On the final k-mesh, 8×8×2, the largest force is 0.026 eV/Å.
The gap is 0.20 eV, and the smallest direct one 0.22 eV.
The valence top lies at k = (0.500, 0.000, 0.500) in the calculated cell's axes in the down spin, and is 68% Cu d, 9% Ni d, 8% Fe d, 7% O p and 6% Cu s. Its inverse masses along x, y and z are 0.56, 1.52 and 0.00 per electron mass.
The conduction bottom lies at k = (0.000, 0.000, 0.000) in the calculated cell's axes in the down spin, and is 87% Fe d and 6% O p. Its inverse masses along x, y and z are 0.19, 0.19 and 0.02 per electron mass.
The net moment's size is 62.98 μB for the 54 atoms, with Ni 1.69 to 1.72, Cu 0.12, O 0.29 to 0.36 and Fe 4.04 to 4.09 in the atoms' spheres.
The relaxation and the bands in r²SCAN+rVV10 took 27587 s on 60 CPU cores (Intel(R) Xeon(R) Processor), not counting earlier runs of it.

F3-722, an ordering of polymorph F3, has 54 atoms in the cell that was calculated.
Relaxed:
P1; a 5.173, b 5.173, c 24.532, α 86.0, β 88.0, γ 60.0
Fe 0.665 0.461 0.633
Fe 0.665 0.423 0.748
Fe 0.670 0.228 0.308
Fe 0.331 0.645 0.079
Fe 0.004 0.862 0.419
Fe 0.331 0.090 0.746
Fe 0.337 0.894 0.308
Fe 0.000 0.016 0.969
Fe 0.997 0.312 0.079
Cu 0.333 0.714 0.861
Cu 0.333 0.834 0.526
Cu 0.670 0.605 0.194
Cu 0.663 0.048 0.861
Cu 0.661 0.160 0.526
Cu 0.998 0.934 0.194
Cu 0.000 0.393 0.860
Cu 0.008 0.488 0.526
Cu 0.334 0.269 0.194
Ni 0.670 0.530 0.411
Ni 0.332 0.346 0.976
Ni 0.998 0.792 0.641
Ni 0.997 0.758 0.744
Ni 0.004 0.561 0.310
Ni 0.665 0.680 0.976
Ni 0.664 0.979 0.077
Ni 0.331 0.125 0.642
Ni 0.337 0.196 0.411
O 0.343 0.434 0.695
O 0.333 0.745 0.786
O 0.328 0.809 0.601
O 0.340 0.549 0.358
O 0.667 0.574 0.268
O 0.667 0.186 0.452
O 0.669 0.331 0.029
O 0.334 0.691 0.935
O 0.664 0.629 0.119
O 0.658 0.768 0.695
O 0.661 0.078 0.786
O 0.664 0.135 0.601
O 0.668 0.884 0.358
O 0.003 0.911 0.268
O 0.005 0.514 0.451
O 0.004 0.659 0.029
O 0.664 0.026 0.936
O 0.001 0.964 0.119
O 0.992 0.120 0.695
O 0.000 0.408 0.786
O 0.002 0.471 0.601
O 0.003 0.199 0.358
O 0.340 0.237 0.268
O 0.340 0.851 0.452
O 0.318 0.995 0.028
O 0.999 0.363 0.935
O 0.328 0.301 0.119
Fe has 6 O at 1.91–2.29 Å; Cu has 2 O at 1.82–1.83 Å; Ni has 6 O at 1.98–2.21 Å.
By those neighbours, the Fe polyhedra share corners, edges and faces with one another and form sheets; no two Cu share an anion; the Ni polyhedra share corners, edges and faces with one another and form sheets. All the bonds between cations and anions together form a three-dimensional network.
Volume 10.50 Å³/atom. Energy +7.0 meV/atom above DFT's lowest, where the learned potential had +9.9 above its own lowest of these.
On the final k-mesh, 5×5×1, the largest force is 0.011 eV/Å.
The gap is 0.15 eV, and direct.
The valence top lies at k = (0.400, 0.000, 0.000) in the calculated cell's axes in the down spin, and is 68% Cu d, 9% Ni d, 8% Fe d, 7% O p and 6% Cu s. Its inverse masses along x, y and z are 0.48, 1.37 and 0.01 per electron mass.
The conduction bottom lies at k = (0.400, 0.000, 0.000) in the calculated cell's axes in the down spin, and is 84% Fe d, 6% O p and 5% Ni d. Its inverse masses along x, y and z are 0.02, 0.08 and 0.00 per electron mass.
The net moment's size is 63.00 μB for the 54 atoms, with Fe 4.04 to 4.09, Cu 0.12 to 0.13, O 0.29 to 0.36 and Ni 1.69 to 1.72 in the atoms' spheres.
The relaxation and the bands in r²SCAN+rVV10 took 21424 s on 16 CPU cores (AMD EPYC), not counting earlier runs of it.

S252, an ordered state, has 48 atoms in the cell that was calculated.
Relaxed:
P1; a 2.997, b 5.177, c 32.339, α 92.9, β 92.6, γ 90.0
Fe 0.155 0.889 0.675
Fe 0.327 0.507 0.998
Fe 0.754 0.101 0.830
Fe 0.835 0.008 0.997
Fe 0.412 0.899 0.172
Fe 0.069 0.497 0.501
Fe 0.987 0.109 0.326
Fe 0.569 0.997 0.501
Cu 0.533 0.803 0.912
Cu 0.613 0.689 0.590
Cu 0.532 0.305 0.912
Cu 0.113 0.196 0.590
Cu 0.027 0.801 0.411
Cu 0.873 0.699 0.086
Cu 0.527 0.307 0.412
Cu 0.372 0.205 0.087
Ni 0.224 0.602 0.828
Ni 0.692 0.742 0.753
Ni 0.657 0.387 0.677
Ni 0.194 0.247 0.752
Ni 0.487 0.611 0.324
Ni 0.950 0.752 0.249
Ni 0.912 0.396 0.174
Ni 0.449 0.256 0.249
O 0.714 0.417 0.789
O 0.735 0.782 0.859
O 0.641 0.714 0.646
O 0.175 0.572 0.716
O 0.323 0.828 0.964
O 0.585 0.674 0.533
O 0.209 0.928 0.789
O 0.267 0.278 0.859
O 0.142 0.209 0.646
O 0.675 0.061 0.715
O 0.806 0.328 0.964
O 0.085 0.174 0.533
O 0.967 0.426 0.285
O 0.001 0.789 0.355
O 0.898 0.723 0.143
O 0.432 0.582 0.213
O 0.053 0.821 0.468
O 0.848 0.683 0.030
O 0.467 0.938 0.286
O 0.501 0.284 0.355
O 0.398 0.219 0.143
O 0.931 0.070 0.212
O 0.553 0.321 0.468
O 0.346 0.184 0.030
Fe has 6 O at 1.93–2.21 Å; Cu has 2 O at 1.82–1.85 Å; Ni has 6 O at 1.99–2.17 Å.
By those neighbours, the Fe polyhedra share edges with one another and form chains and sheets; no two Cu share an anion; the Ni polyhedra share corners and edges with one another and form sheets. All the bonds between cations and anions together form a three-dimensional network.
Volume 10.43 Å³/atom. Energy +8.4 meV/atom above DFT's lowest, where the learned potential had +9.2 above its own lowest of these.
On the final k-mesh, 11×7×1, the largest force is 0.060 eV/Å.
It is a metal, with 0.071 states per eV and atom at the Fermi level (0.018 up and 0.052 down), whose weight in the atoms' spheres is 57% Fe d, 24% Cu d, 11% O p and 4% Ni d.
The net moment's size is 55.91 μB for the 48 atoms, with O 0.29 to 0.32, Fe 4.05 to 4.09, Ni 1.70 and Cu 0.12 to 0.14 in the atoms' spheres.
The relaxation and the bands in r²SCAN+rVV10 took 18281 s on 60 CPU cores (AMD EPYC).

S313, an ordered state, has 24 atoms in the cell that was calculated.
Relaxed:
Cm; a 32.693, b 2.995, c 5.145, α 90.0, β 92.9, γ 90.0
Fe 2a 0.188 0.000 0.107
Fe 2a 0.016 0.500 0.550
Fe 2a 0.344 0.000 0.829
Fe 2a 0.016 0.000 0.051
Cu 2a 0.427 0.000 0.192
Cu 2a 0.105 0.000 0.414
Cu 2a 0.428 0.500 0.685
Cu 2a 0.104 0.500 0.912
Ni 2a 0.341 0.500 0.326
Ni 2a 0.267 0.000 0.138
Ni 2a 0.190 0.500 0.607
Ni 2a 0.267 0.500 0.638
O 2a 0.303 0.000 0.487
O 2a 0.372 0.000 0.168
O 2a 0.160 0.000 0.430
O 2a 0.230 0.500 0.284
O 2a 0.483 0.000 0.207
O 2a 0.049 0.000 0.394
O 2a 0.303 0.500 0.978
O 2a 0.372 0.500 0.673
O 2a 0.160 0.500 0.933
O 2a 0.230 0.000 0.797
O 2a 0.484 0.500 0.705
O 2a 0.048 0.500 0.895
Fe has 6 O at 1.93–2.19 Å; Cu has 2 O at 1.82–1.83 Å; Ni has 6 O at 1.99–2.18 Å.
By those neighbours, the Fe polyhedra share edges with one another and form chains and sheets; no two Cu share an anion; the Ni polyhedra share corners, edges and faces with one another and form sheets. All the bonds between cations and anions together form a three-dimensional network.
Volume 10.48 Å³/atom. Energy +8.8 meV/atom above DFT's lowest, where the learned potential had +11.7 above its own lowest of these.
On the final k-mesh, 8×5×2, the largest force is 0.018 eV/Å.
The gap is 0.35 eV, and the smallest direct one 0.48 eV.
The valence top lies at Γ in the up spin, and is 44% O p, 27% Cu d, 16% Fe d and 12% Ni d. Its inverse masses along x, y and z are 0.54, 0.25 and 1.22 per electron mass.
The conduction bottom lies at 0.5 of the way from Γ to M_2 in the down spin, and is 84% Fe d and 6% O p. Its inverse masses along x, y and z are 0.18, 0.45 and 0.16 per electron mass.
The net moment's size is 28.00 μB for the 24 atoms, with O 0.29 to 0.35, Fe 4.05 to 4.09, Ni 1.69 to 1.71 and Cu 0.12 to 0.14 in the atoms' spheres.
The relaxation and the bands in r²SCAN+rVV10 took 3195 s on 60 CPU cores (Intel(R) Xeon(R) Processor).

S314, an ordered state of polymorph S313, has 24 atoms in the cell that was calculated.
Relaxed:
Pm; a 5.147, b 2.995, c 16.421, α 90.0, β 96.1, γ 90.0
Fe 1b 0.984 0.500 0.345
Fe 1b 0.534 0.500 0.000
Fe 1a 0.920 0.000 0.656
Fe 1a 0.035 0.000 0.000
Cu 1b 0.807 0.500 0.824
Cu 1a 0.755 0.000 0.176
Cu 1a 0.311 0.000 0.823
Cu 1b 0.264 0.500 0.177
Ni 1b 0.415 0.500 0.651
Ni 1a 0.866 0.000 0.499
Ni 1a 0.482 0.000 0.349
Ni 1b 0.370 0.500 0.498
O 1b 0.053 0.500 0.573
O 1b 0.772 0.500 0.712
O 1a 0.799 0.000 0.288
O 1b 0.682 0.500 0.426
O 1b 0.847 0.500 0.936
O 1a 0.722 0.000 0.065
O 1a 0.561 0.000 0.571
O 1a 0.269 0.000 0.712
O 1b 0.294 0.500 0.288
O 1a 0.171 0.000 0.426
O 1a 0.346 0.000 0.935
O 1b 0.223 0.500 0.065
Fe has 6 O at 1.93–2.19 Å; Cu has 2 O at 1.82–1.83 Å; Ni has 6 O at 1.99–2.18 Å.
By those neighbours, the Fe polyhedra share edges with one another and form chains and sheets; no two Cu share an anion; the Ni polyhedra share corners, edges and faces with one another and form sheets. All the bonds between cations and anions together form a three-dimensional network.
Volume 10.49 Å³/atom. Energy +8.5 meV/atom above DFT's lowest, where the learned potential had +11.8 above its own lowest of these.
On the final k-mesh, 8×5×2, the largest force is 0.024 eV/Å.
The gap is 0.38 eV, and the smallest direct one 0.50 eV.
The valence top lies at Γ in the up spin, and is 38% O p, 35% Cu d, 13% Ni d and 12% Fe d. Its inverse masses along x, y and z are 1.41, 0.22 and 0.54 per electron mass.
The conduction bottom lies at A in the down spin, and is 84% Fe d, 6% O p and 4% Ni d. Its inverse masses along x, y and z are 0.03, 0.54 and 0.06 per electron mass.
The net moment's size is 28.00 μB for the 24 atoms, with O 0.29 to 0.35, Fe 4.05 to 4.09, Ni 1.70 to 1.71 and Cu 0.12 to 0.14 in the atoms' spheres.
The relaxation and the bands in r²SCAN+rVV10 took 1158 s on 60 CPU cores (AMD EPYC).
